# Isotope shifts of the vibrations: Al2ZnW3O13, polymorph F2

The nominal charges in Al2ZnW3O13 are Al +3, Zn +2, W +6 and O -2.

The state of this polymorph that was run is F2-1.

The modes are from r²SCAN+rVV10, in our DFT code.

Changing an isotope changes the masses and leaves the force constants alone, so the shifts show which atoms each line belongs to. The dynamical matrix was built again from the force constants that were calculated for the vibrations at Γ, with each of the elements below in turn given another mass, and modes were paired by the overlap of their eigenvectors. A star marks a pair whose squared overlap is under 0.7, where the new mass mixes neighbouring modes and the shift means little. The masses are physical constants.

| Element | Usual mass (amu) | Substituted mass (amu) |
| --- | --- | --- |
| O | 15.999 | 17.999 |
| Zn | 65.380 | 67.925 |

| cm⁻¹ | Symmetry | O's share (%), and shift with ¹⁸O (cm⁻¹) | Zn's share (%), and shift with ⁶⁸Zn (cm⁻¹) |
| --- | --- | --- | --- |
| 64.2 | A | 2, -0.09 | 84, -1.03 |
| 72.7 | A | 19, -0.84 | 13, -0.18 |
| 88.4 | A | 19, -1.04 | 12, -0.21 |
| 99.5 | A | 11, -0.69 | 19, -0.36 |
| 106.2 | A | 11, -0.71 | 8, -0.17 |
| 111.9 | A | 9, -0.66 | 9, -0.19 |
| 115.2 | A | 12, -0.84 | 15, -0.34 |
| 125.1 | A | 19, -1.62 | 19, -0.45 |
| 127.3 | A | 16, -1.17 | 9, -0.21 |
| 131.1 | A | 18, -1.47 | 5, -0.13 |
| 141.0 | A | 9, -0.79 | 33, -0.88 |
| 144.7 | A | 13, -1.23 | 30, -0.84 |
| 159.2 | A | 22, -2.31 | 20, -0.63 |
| 167.2 | A | 25, -2.74 | 22, -0.66 |
| 176.6 | A | 22, -2.78 | 23, -0.87 |
| 177.2 | A | 25, -2.79 | 23, -0.75 |
| 179.9 | A | 31, -3.54 | 23, -0.68 |
| 193.6 | A | 65, -7.71 | 5, -0.17 |
| 195.0 | A | 50, -4.61* | 3, -0.12 |
| 195.6 | A | 57, -7.23* | 8, -0.29 |
| 209.2 | A | 70, -8.48 | 7, -0.29 |
| 210.9 | A | 51, -6.56 | 8, -0.26 |
| 221.9 | A | 61, -8.02 | 5, -0.32 |
| 223.3 | A | 50, -7.14 | 25, -0.99 |
| 227.3 | A | 61, -8.05 | 4, -0.16 |
| 231.2 | A | 59, -8.05 | 12, -0.52 |
| 238.1 | A | 74, -9.76 | 15, -0.71 |
| 245.4 | A | 39, -4.42* | 26, -1.18 |
| 248.8 | A | 75, -12.28* | 3, -0.11 |
| 252.5 | A | 75, -10.34 | 2, -0.07 |
| 261.4 | A | 74, -12.03 | 7, -0.38 |
| 263.0 | A | 62, -9.58 | 5, -0.22 |
| 267.1 | A | 74, -11.50* | 11, -0.53 |
| 269.6 | A | 81, -11.73* | 1, -0.06 |
| 275.7 | A | 78, -12.31 | 5, -0.26 |
| 283.5 | A | 86, -14.11 | 2, -0.10 |
| 285.1 | A | 80, -12.89 | 1, -0.08 |
| 290.0 | A | 85, -13.66 | 1, -0.04 |
| 298.3 | A | 66, -11.39 | 13, -0.70 |
| 303.8 | A | 77, -13.88 | 1, -0.05 |
| 306.6 | A | 85, -15.10 | 1, -0.07 |
| 308.5 | A | 66, -11.76 | 4, -0.21 |
| 320.1 | A | 71, -13.05 | 1, -0.07 |
| 327.0 | A | 85, -15.94 | 4, -0.25 |
| 330.9 | A | 75, -15.14 | 2, -0.11 |
| 338.1 | A | 81, -16.36 | 1, -0.08 |
| 343.2 | A | 73, -14.75* | 1, -0.09 |
| 345.6 | A | 68, -15.43* | 2, -0.15 |
| 350.4 | A | 80, -13.57* | 1, -0.04 |
| 357.2 | A | 92, -18.74 | 1, -0.05 |
| 367.0 | A | 79, -17.33 | 1, -0.10 |
| 374.3 | A | 72, -17.37 | 1, -0.04 |
| 378.8 | A | 74, -17.47* | 2, -0.17 |
| 383.3 | A | 65, -13.67* | 1, -0.08 |
| 386.1 | A | 68, -12.55* | 1, -0.06 |
| 390.2 | A | 81, -19.11* | 1, -0.06 |
| 396.6 | A | 80, -19.15 | 0, -0.01 |
| 398.7 | A | 74, -17.73 | 1, -0.09 |
| 401.9 | A | 64, -12.84 | 1, -0.05 |
| 414.7 | A | 76, -17.45 | 0, -0.03 |
| 418.7 | A | 78, -17.95 | 0, -0.02 |
| 428.9 | A | 64, -17.96* | 0, -0.02 |
| 434.4 | A | 73, -17.96* | 1, -0.06 |
| 439.8 | A | 75, -20.73* | 1, -0.05 |
| 445.9 | A | 64, -19.43* | 0, -0.01 |
| 450.1 | A | 75, -16.84* | 1, -0.04 |
| 451.5 | A | 85, -21.52 | 1, -0.08 |
| 459.5 | A | 79, -17.81* | 0, -0.02 |
| 467.8 | A | 87, -22.17* | 0, -0.02 |
| 476.7 | A | 89, -24.89 | 0, -0.01 |
| 481.4 | A | 83, -22.93 | 0, -0.03 |
| 492.3 | A | 82, -22.37 | 1, -0.07 |
| 495.4 | A | 92, -26.62 | 0, -0.02 |
| 501.8 | A | 77, -19.87* | 1, -0.07 |
| 503.2 | A | 85, -25.58* | 0, -0.02 |
| 515.1 | A | 72, -23.27 | 0, -0.02 |
| 521.3 | A | 59, -14.93* | 0, -0.02 |
| 528.2 | A | 83, -28.22* | 0, -0.01 |
| 532.5 | A | 75, -22.97* | 0, 0.00 |
| 534.4 | A | 88, -26.19* | 0, -0.04 |
| 537.9 | A | 88, -26.03* | 0, -0.01 |
| 547.6 | A | 71, -20.39 | 0, -0.02 |
| 561.6 | A | 63, -19.47 | 0, -0.01 |
| 570.4 | A | 74, -23.78 | 0, 0.00 |
| 579.7 | A | 82, -25.43 | 0, -0.02 |
| 589.1 | A | 87, -28.01 | 0, -0.02 |
| 607.2 | A | 95, -32.87 | 0, -0.05 |
| 619.5 | A | 91, -32.02 | 0, -0.03 |
| 636.1 | A | 93, -33.48 | 0, -0.01 |
| 653.5 | A | 91, -33.62 | 1, -0.10 |
| 677.8 | A | 93, -35.74 | 0, -0.01 |
| 696.8 | A | 94, -37.43 | 3, -0.44 |
| 702.2 | A | 96, -38.45 | 0, -0.06 |
| 713.2 | A | 93, -37.76 | 0, -0.05 |
| 725.9 | A | 94, -39.06 | 1, -0.16 |
| 738.9 | A | 91, -38.05 | 1, -0.14 |
| 750.2 | A | 93, -39.86 | 0, 0.00 |
| 757.1 | A | 95, -41.11 | 0, -0.02 |
| 793.8 | A | 95, -43.06 | 0, -0.01 |
| 804.2 | A | 96, -44.31 | 0, -0.01 |
| 834.9 | A | 96, -45.60 | 0, -0.02 |
| 846.0 | A | 94, -45.19 | 0, -0.01 |
| 873.9 | A | 94, -46.87 | 0, -0.01 |
| 893.7 | A | 93, -47.20 | 0, -0.01 |
| 919.5 | A | 96, -50.35 | 0, -0.01 |
| 931.0 | A | 97, -51.34 | 0, -0.01 |
| 947.8 | A | 95, -51.51 | 0, -0.01 |
| 955.7 | A | 95, -52.05 | 0, -0.01 |
| 968.0 | A | 95, -52.49 | 0, -0.02 |
| 974.3 | A | 95, -52.89 | 0, -0.03 |
| 981.8 | A | 95, -53.35 | 0, 0.00 |

For a small change of mass, or a mode that the element dominates, and unless the mode mixes with a near one of its own symmetry, a shift is close to ω[√(1 − s(1 − m/m′)) − 1], where m and m′ are the two masses and s is the element's share of the kinetic energy. That is exact for a diatomic molecule, and for any mode to first order in the change of mass. For the mode at 982 cm⁻¹ (A) with ¹⁸O that is 981.8 × [√(1 − 0.954 × 0.1111) − 1] = -53.47 cm⁻¹, against -53.35 from the whole matrix. The shifts are harmonic, and leave out the change of volume and the disorder of a mixture of isotopes.

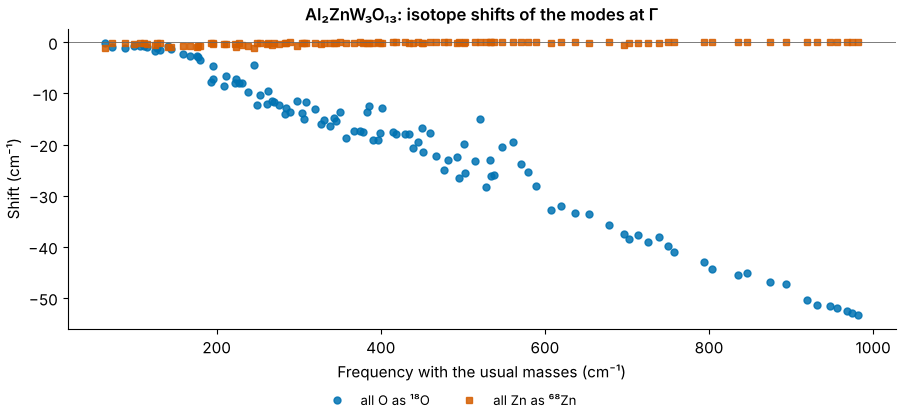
How far each real mode at Γ of polymorph F2 of Al2ZnW3O13 moves when all atoms of one element are given another isotope's mass.
